# The search for the structures of Sr4Cu8Si5Se3O24

The nominal charges in Sr4Cu8Si5Se3O24 are Sr +2, Cu +1, Si +4, Se +4 and O -2. A search relaxed 41148 starts, in cells of up to 44 atoms, and found 5044 distinct states, numbered from the lowest. These energies come from a learned interatomic potential, not from DFT, and are for static structures at zero pressure. They are in meV per atom above the lowest state. A structure is given by its space group, its conventional cell in Å and degrees, and one atom of each site, with its Wyckoff position and fractional coordinates. Wave vectors and meshes refer to the primitive cell that was calculated, which isn't always the one printed. An atom's neighbours are those within 1.2 times the distance of its nearest, with each distance scaled by the two atoms' covalent radii, and any within the sum of those radii.

## The course of the search

Of the states, 27 lie within 5 meV/atom of the lowest, 94 within 10, 620 within 25, 2026 within 50 and 3775 within 100. After the first search, 3 more lineages each began from starts of their own, and then all were merged. Before the merger the first search ended at +16.1 meV/atom, and the others at +4.8, +2.1 and 0.0. No start reached the lowest state directly: it came from changing or reordering another, so a lower state may well exist. Within 50 meV/atom of it, starts reached 2024 states, 1507 of them only once and 109 twice. By the Chao1 estimate about 10316 more in that range were missed.

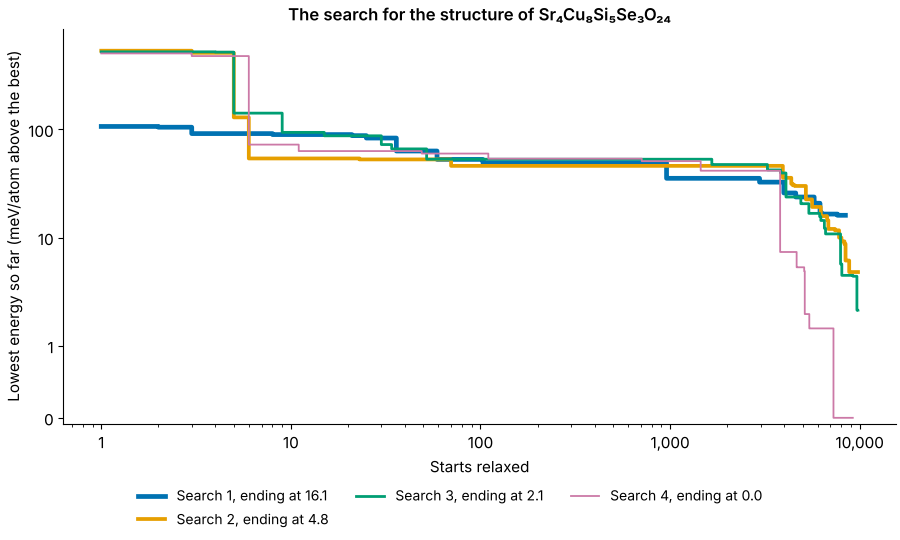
The lowest energy against the number of starts in 4 independent searches, which ended at 16.1, 4.8, 2.1 and 0.0 meV/atom above the lowest state. They were then merged, and 3,960 more starts, not shown, found nothing lower. The energy axis is linear up to 1 meV/atom and logarithmic above.

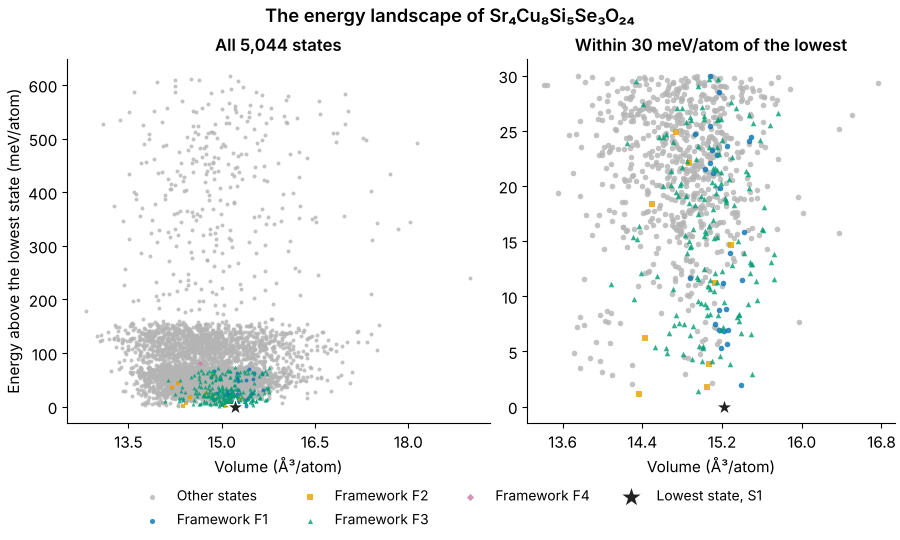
The energy and volume of the 5,044 states that the search relaxed fully, of which 880 lie within 30 meV/atom of the lowest. The lowest, S1, has space group P1 and 15.22 Å³/atom. Only the lower starts were followed to the end, so high states are under-counted. A framework's colour marks any state that loosely matches its geometry, in a cell of any size.

## The low-lying structures

S1, with 44 atoms in the cell that was calculated:
P1; a 7.612, b 7.665, c 12.336, α 72.3, β 82.7, γ 78.2
Sr 0.897 0.617 0.095
Sr 0.999 0.335 0.414
Sr 0.926 0.808 0.507
Sr 0.103 0.148 0.979
Si 0.891 0.361 0.703
Si 0.663 0.150 0.638
Si 0.597 0.844 0.856
Si 0.956 0.634 0.818
Si 0.557 0.031 0.042
Cu 0.272 0.236 0.672
Cu 0.070 0.978 0.728
Cu 0.617 0.408 0.945
Cu 0.294 0.591 0.903
Cu 0.337 0.126 0.239
Cu 0.618 0.832 0.282
Cu 0.396 0.518 0.519
Cu 0.490 0.455 0.267
Se 0.817 0.183 0.235
Se 0.399 0.918 0.493
Se 0.155 0.744 0.245
O 0.510 0.661 0.887
O 0.500 0.985 0.928
O 0.479 0.268 0.578
O 0.827 0.110 0.552
O 0.601 0.955 0.721
O 0.716 0.261 0.720
O 0.966 0.073 0.332
O 0.739 0.388 0.276
O 0.047 0.758 0.705
O 0.083 0.505 0.917
O 0.954 0.280 0.127
O 0.809 0.764 0.887
O 0.605 0.853 0.432
O 0.308 0.115 0.396
O 0.712 0.159 0.003
O 0.633 0.831 0.130
O 0.282 0.764 0.472
O 0.365 0.130 0.088
O 0.061 0.200 0.764
O 0.844 0.502 0.783
O 0.091 0.828 0.110
O 0.245 0.515 0.251
O 0.945 0.465 0.575
O 0.960 0.693 0.320
Sr has 5 to 7 O at 2.39–2.80 Å; Si has 4 O at 1.58–1.68 Å; Cu has 2 O at 1.80–1.90 Å; Se has 3 O at 1.66–1.76 Å.
Volume 15.22 Å³/atom. Energy 0.0 meV/atom.
By those neighbours, the Sr polyhedra share corners and edges with one another and form chains; the Si polyhedra share corners with one another and form chains; the Cu polyhedra share corners with one another and form isolated groups; no two Se share an anion. All the bonds between cations and anions together form a three-dimensional network.

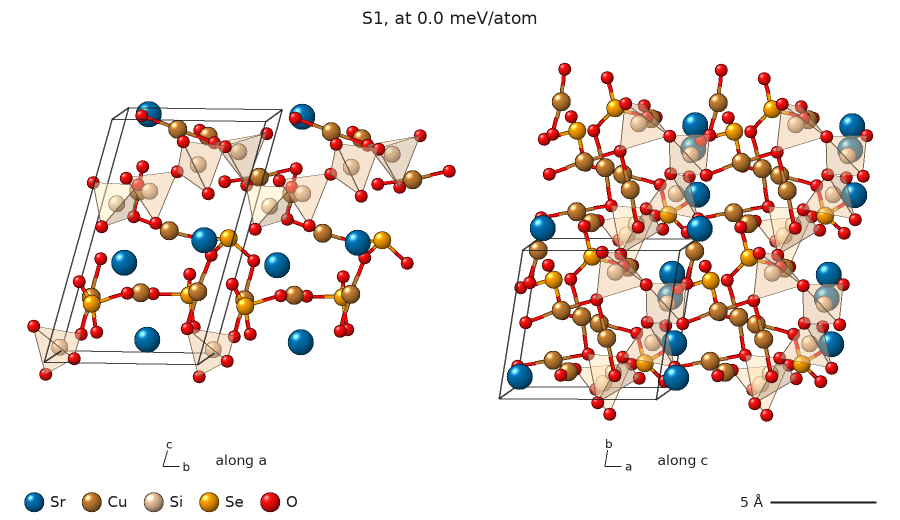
S1, at 0.0 meV/atom, seen along a (left) and along c (right), with its conventional cell outlined. Polyhedra are drawn round Si, and the bonds of Sr are left out.

S2, with 44 atoms in the cell that was calculated:
P1; a 7.142, b 8.252, c 11.807, α 74.3, β 87.9, γ 71.0
Sr 0.065 0.324 0.096
Sr 0.898 0.250 0.459
Sr 0.591 0.681 0.828
Sr 0.035 0.833 0.056
Si 0.132 0.958 0.753
Si 0.381 0.173 0.637
Si 0.446 0.280 0.858
Si 0.070 0.607 0.839
Si 0.480 0.921 0.055
Cu 0.794 0.891 0.626
Cu 0.031 0.483 0.632
Cu 0.839 0.227 0.861
Cu 0.951 0.782 0.364
Cu 0.661 0.694 0.284
Cu 0.299 0.915 0.281
Cu 0.470 0.975 0.480
Cu 0.562 0.550 0.124
Se 0.237 0.427 0.316
Se 0.443 0.610 0.522
Se 0.712 0.147 0.222
O 0.595 0.378 0.882
O 0.500 0.080 0.942
O 0.563 0.111 0.554
O 0.177 0.304 0.566
O 0.451 0.270 0.723
O 0.348 0.990 0.722
O 0.009 0.554 0.349
O 0.179 0.244 0.317
O 0.930 0.642 0.722
O 0.932 0.634 0.946
O 0.229 0.517 0.169
O 0.221 0.398 0.883
O 0.332 0.834 0.444
O 0.622 0.542 0.429
O 0.443 0.764 0.010
O 0.283 0.011 0.120
O 0.566 0.635 0.627
O 0.684 0.846 0.138
O 0.052 0.035 0.863
O 0.207 0.736 0.808
O 0.874 0.111 0.119
O 0.729 0.346 0.232
O 0.988 0.021 0.640
O 0.849 0.024 0.352
Sr has 7 O at 2.38–2.87 Å; Si has 4 O at 1.58–1.68 Å; Cu has 2 or 3 O at 1.80–2.04 Å; Se has 3 O at 1.64–1.75 Å.
Volume 14.37 Å³/atom. Energy +1.1 meV/atom.
By those neighbours, the Sr polyhedra share corners and edges with one another and form sheets; the Si polyhedra share corners with one another and form chains; the Cu polyhedra share corners with one another and form isolated groups; no two Se share an anion. All the bonds between cations and anions together form a three-dimensional network.

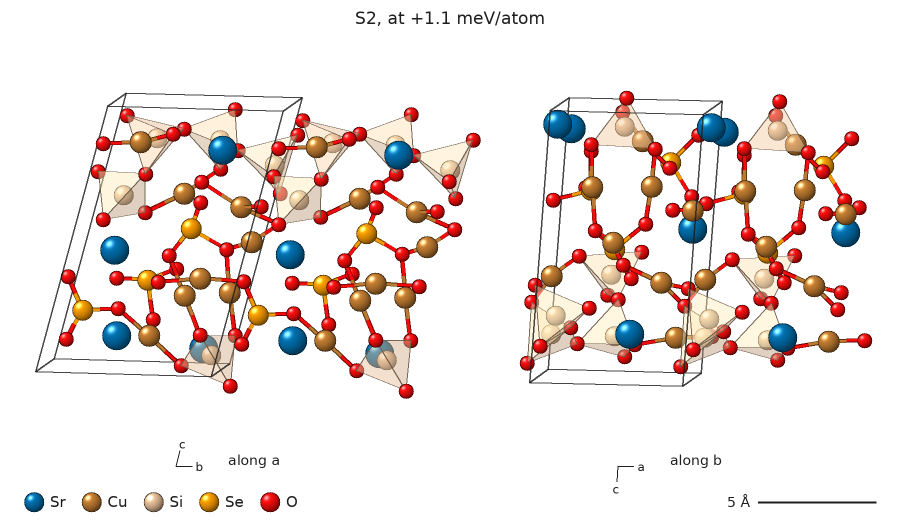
S2, at +1.1 meV/atom, seen along a (left) and along b (right), with its conventional cell outlined. Polyhedra are drawn round Si, and the bonds of Sr are left out.

S3, with 44 atoms in the cell that was calculated:
P1; a 7.626, b 7.902, c 11.897, α 108.9, β 92.7, γ 102.1
Sr 0.870 0.280 0.897
Sr 0.059 0.254 0.590
Sr 0.963 0.701 0.505
Sr 0.987 0.814 0.975
Si 0.910 0.958 0.297
Si 0.685 0.233 0.377
Si 0.580 0.329 0.154
Si 0.940 0.565 0.172
Si 0.519 0.946 0.968
Cu 0.288 0.117 0.323
Cu 0.067 0.310 0.260
Cu 0.574 0.680 0.090
Cu 0.265 0.513 0.095
Cu 0.318 0.667 0.756
Cu 0.625 0.876 0.721
Cu 0.421 0.977 0.477
Cu 0.460 0.461 0.862
Se 0.745 0.464 0.705
Se 0.419 0.601 0.496
Se 0.206 0.091 0.803
O 0.480 0.487 0.150
O 0.475 0.124 0.074
O 0.496 0.177 0.430
O 0.852 0.362 0.473
O 0.629 0.346 0.292
O 0.733 0.042 0.294
O 0.955 0.600 0.724
O 0.786 0.256 0.688
O 0.039 0.547 0.288
O 0.052 0.573 0.061
O 0.714 0.525 0.857
O 0.775 0.381 0.105
O 0.631 0.715 0.566
O 0.317 0.514 0.596
O 0.661 0.859 0.023
O 0.617 0.030 0.873
O 0.315 0.778 0.519
O 0.320 0.811 0.913
O 0.064 0.061 0.231
O 0.852 0.743 0.206
O 0.068 0.075 0.907
O 0.217 0.320 0.818
O 0.982 0.965 0.426
O 0.063 0.997 0.676
Sr has 6 or 7 O at 2.39–2.96 Å (uncounted ones from 2.97); Si has 4 O at 1.58–1.66 Å; Cu has 2 O at 1.82–1.92 Å; Se has 3 O at 1.68–1.75 Å; Cu–Cu contacts of 2.46 Å.
Volume 14.96 Å³/atom. Energy +1.4 meV/atom.
By those neighbours, the Sr polyhedra share corners and edges with one another and form chains; the Si polyhedra share corners with one another and form chains; the Cu polyhedra share corners with one another and form isolated groups; no two Se share an anion. All the bonds between cations and anions together form a three-dimensional network.

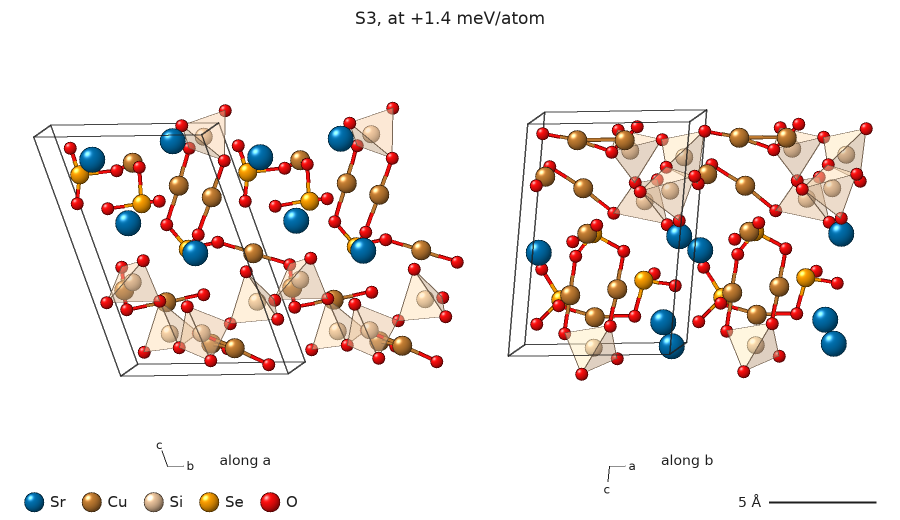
S3, at +1.4 meV/atom, seen along a (left) and along b (right), with its conventional cell outlined. Polyhedra are drawn round Si, and the bonds of Sr are left out.

S4, with 44 atoms in the cell that was calculated:
P1; a 7.386, b 8.208, c 11.979, α 74.6, β 89.6, γ 71.6
Sr 0.095 0.306 0.102
Sr 0.933 0.258 0.442
Sr 0.582 0.681 0.820
Sr 0.037 0.825 0.059
Si 0.112 0.942 0.754
Si 0.334 0.177 0.648
Si 0.437 0.276 0.863
Si 0.066 0.589 0.853
Si 0.492 0.910 0.055
Cu 0.741 0.029 0.607
Cu 0.998 0.474 0.653
Cu 0.819 0.217 0.855
Cu 0.974 0.779 0.360
Cu 0.676 0.696 0.285
Cu 0.315 0.885 0.275
Cu 0.421 0.969 0.482
Cu 0.598 0.541 0.119
Se 0.262 0.428 0.313
Se 0.473 0.585 0.517
Se 0.738 0.143 0.219
O 0.588 0.375 0.877
O 0.501 0.075 0.945
O 0.488 0.119 0.556
O 0.135 0.310 0.579
O 0.421 0.268 0.729
O 0.314 0.989 0.730
O 0.039 0.550 0.341
O 0.212 0.238 0.318
O 0.910 0.613 0.752
O 0.960 0.615 0.967
O 0.255 0.512 0.169
O 0.226 0.384 0.896
O 0.335 0.800 0.435
O 0.655 0.538 0.429
O 0.470 0.751 0.005
O 0.298 0.988 0.118
O 0.566 0.638 0.620
O 0.688 0.846 0.140
O 0.016 0.017 0.858
O 0.195 0.722 0.808
O 0.897 0.101 0.123
O 0.761 0.342 0.228
O 0.991 0.003 0.632
O 0.865 0.021 0.351
Sr has 6 or 7 O at 2.41–2.86 Å; Si has 4 O at 1.60–1.67 Å; Cu has 2 O at 1.81–1.90 Å; Se has 3 O at 1.63–1.76 Å.
Volume 15.05 Å³/atom. Energy +1.8 meV/atom.
By those neighbours, the Sr polyhedra share edges with one another and form isolated groups and chains; the Si polyhedra share corners with one another and form chains; the Cu polyhedra share corners with one another and form isolated groups; no two Se share an anion. All the bonds between cations and anions together form a three-dimensional network.

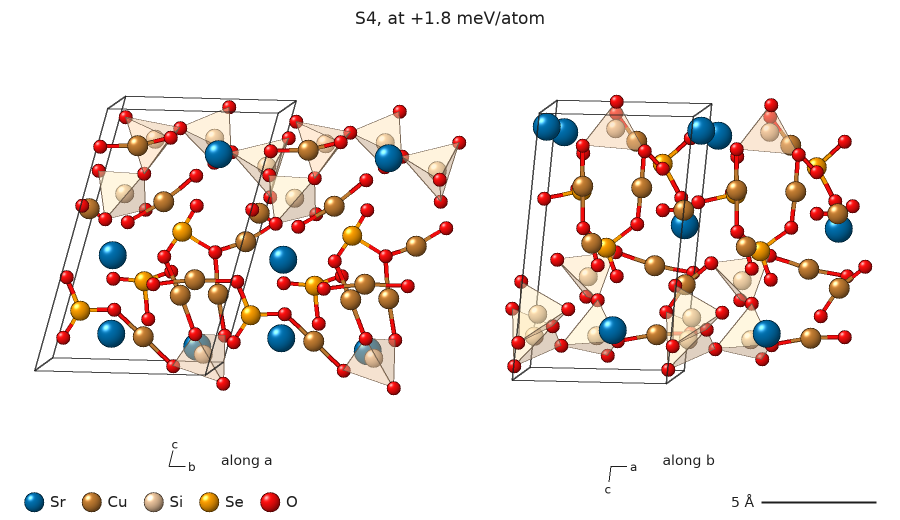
S4, at +1.8 meV/atom, seen along a (left) and along b (right), with its conventional cell outlined. Polyhedra are drawn round Si, and the bonds of Sr are left out.

S5, with 44 atoms in the cell that was calculated:
P1; a 7.626, b 7.863, c 12.317, α 108.3, β 92.3, γ 103.4
Sr 0.876 0.268 0.889
Sr 0.020 0.227 0.573
Sr 0.948 0.670 0.490
Sr 0.028 0.844 0.005
Si 0.882 0.925 0.286
Si 0.664 0.194 0.350
Si 0.578 0.291 0.133
Si 0.939 0.543 0.167
Si 0.528 0.917 0.949
Cu 0.266 0.095 0.318
Cu 0.049 0.293 0.263
Cu 0.582 0.639 0.057
Cu 0.270 0.495 0.093
Cu 0.282 0.652 0.732
Cu 0.618 0.854 0.708
Cu 0.408 0.953 0.464
Cu 0.317 0.520 0.887
Se 0.784 0.495 0.723
Se 0.409 0.579 0.488
Se 0.185 0.060 0.777
O 0.485 0.446 0.118
O 0.474 0.085 0.052
O 0.481 0.148 0.411
O 0.841 0.320 0.435
O 0.603 0.301 0.265
O 0.701 0.997 0.272
O 0.978 0.565 0.669
O 0.768 0.265 0.691
O 0.029 0.531 0.282
O 0.067 0.568 0.069
O 0.859 0.563 0.865
O 0.783 0.349 0.095
O 0.620 0.695 0.558
O 0.301 0.484 0.580
O 0.670 0.832 0.002
O 0.616 0.007 0.856
O 0.305 0.756 0.511
O 0.327 0.773 0.898
O 0.045 0.042 0.230
O 0.839 0.713 0.193
O 0.060 0.038 0.884
O 0.184 0.285 0.790
O 0.944 0.932 0.411
O 0.036 0.965 0.658
Sr has 6 or 7 O at 2.38–2.76 Å; Si has 4 O at 1.58–1.67 Å; Cu has 2 or 3 O at 1.80–2.29 Å (uncounted ones from 2.36); Se has 3 O at 1.67–1.73 Å; Cu–Cu contacts of 2.49 Å.
Volume 15.39 Å³/atom. Energy +2.0 meV/atom.
By those neighbours, the Sr polyhedra share corners and edges with one another and form chains; the Si polyhedra share corners with one another and form chains; the Cu polyhedra share corners with one another and form isolated groups; no two Se share an anion. All the bonds between cations and anions together form a three-dimensional network.

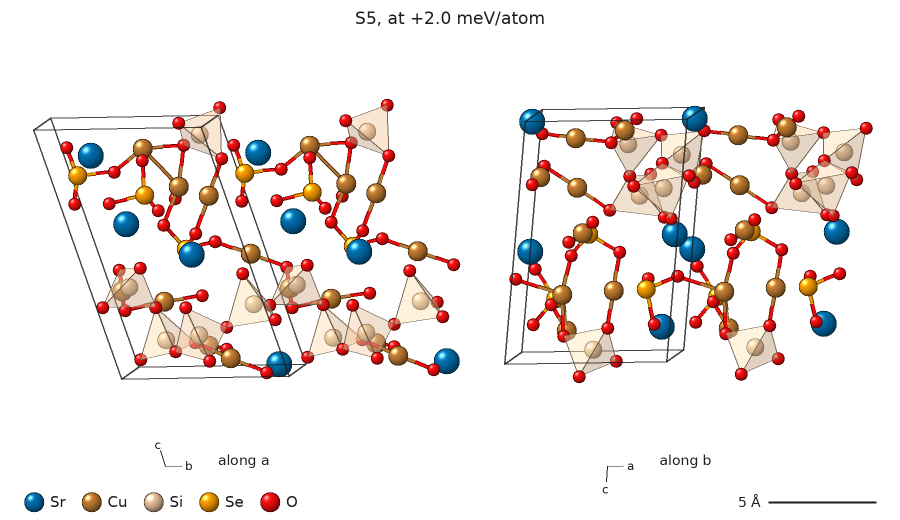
S5, at +2.0 meV/atom, seen along a (left) and along b (right), with its conventional cell outlined. Polyhedra are drawn round Si, and the bonds of Sr are left out.

S6, with 44 atoms in the cell that was calculated:
P1; a 7.383, b 7.918, c 11.894, α 71.3, β 88.9, γ 73.4
Sr 0.566 0.726 0.785
Sr 0.918 0.270 0.396
Sr 0.963 0.686 0.503
Sr 0.011 0.823 0.030
Si 0.078 0.964 0.720
Si 0.282 0.235 0.604
Si 0.393 0.309 0.825
Si 0.032 0.589 0.822
Si 0.473 0.919 0.018
Cu 0.701 0.088 0.583
Cu 0.781 0.250 0.813
Cu 0.552 0.531 0.095
Cu 0.252 0.239 0.098
Cu 0.674 0.713 0.247
Cu 0.304 0.864 0.259
Cu 0.415 0.022 0.426
Cu 0.882 0.383 0.021
Se 0.250 0.444 0.269
Se 0.512 0.599 0.505
Se 0.730 0.110 0.212
O 0.550 0.414 0.826
O 0.473 0.088 0.895
O 0.459 0.198 0.525
O 0.088 0.357 0.528
O 0.330 0.345 0.688
O 0.272 0.025 0.688
O 0.026 0.576 0.271
O 0.229 0.221 0.314
O 0.199 0.390 0.881
O 0.899 0.610 0.712
O 0.247 0.472 0.120
O 0.899 0.621 0.929
O 0.305 0.704 0.419
O 0.684 0.571 0.408
O 0.436 0.756 0.976
O 0.296 0.990 0.095
O 0.551 0.782 0.536
O 0.678 0.857 0.091
O 0.974 0.043 0.820
O 0.160 0.737 0.784
O 0.878 0.134 0.100
O 0.678 0.327 0.227
O 0.958 0.005 0.597
O 0.881 0.991 0.335
Sr has 5 to 7 O at 2.39–3.01 Å (uncounted ones from 2.96); Si has 4 O at 1.58–1.66 Å; Cu has 2 or 3 O at 1.79–2.18 Å; Se has 3 O at 1.69–1.72 Å.
Volume 14.29 Å³/atom. Energy +2.0 meV/atom.
By those neighbours, the Sr polyhedra share corners and edges with one another and form sheets; the Si polyhedra share corners with one another and form chains; the Cu polyhedra share corners with one another and form isolated groups; no two Se share an anion. All the bonds between cations and anions together form a three-dimensional network.

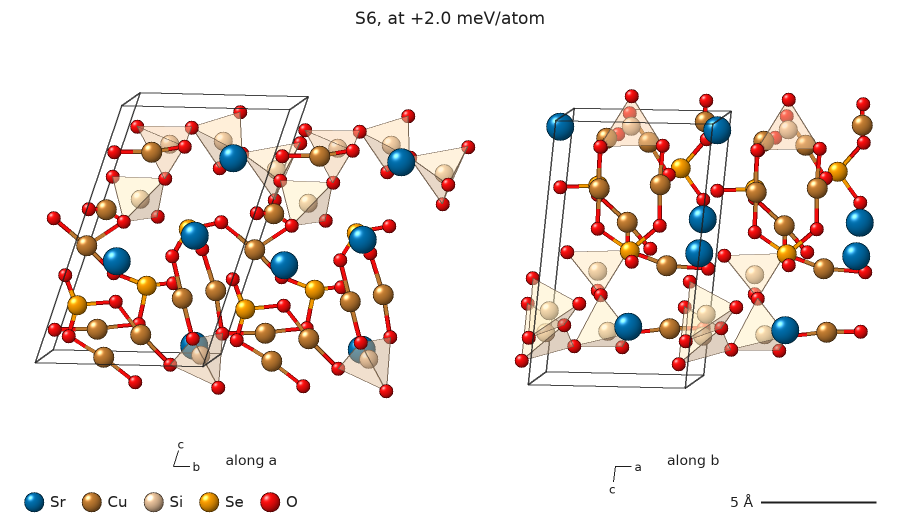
S6, at +2.0 meV/atom, seen along a (left) and along b (right), with its conventional cell outlined. Polyhedra are drawn round Si, and the bonds of Sr are left out.

S7, with 44 atoms in the cell that was calculated:
P1; a 7.663, b 8.549, c 10.481, α 103.0, β 95.2, γ 93.3
Sr 0.506 0.033 0.760
Sr 0.999 0.944 0.592
Sr 0.517 0.589 0.934
Sr 0.621 0.147 0.389
Si 0.856 0.847 0.850
Si 0.806 0.044 0.117
Si 0.320 0.794 0.238
Si 0.129 0.107 0.298
Si 0.694 0.766 0.268
Cu 0.208 0.861 0.966
Cu 0.711 0.628 0.613
Cu 0.023 0.570 0.912
Cu 0.063 0.387 0.502
Cu 0.020 0.656 0.330
Cu 0.284 0.430 0.287
Cu 0.372 0.191 0.121
Cu 0.681 0.398 0.171
Se 0.325 0.672 0.604
Se 0.771 0.329 0.690
Se 0.168 0.245 0.881
O 0.616 0.338 0.792
O 0.759 0.984 0.958
O 0.194 0.183 0.722
O 0.827 0.758 0.393
O 0.826 0.681 0.896
O 0.015 0.099 0.156
O 0.765 0.907 0.197
O 0.106 0.603 0.590
O 0.366 0.194 0.945
O 0.738 0.129 0.614
O 0.679 0.403 0.560
O 0.015 0.170 0.418
O 0.194 0.931 0.303
O 0.235 0.627 0.262
O 0.515 0.843 0.325
O 0.688 0.187 0.175
O 0.315 0.218 0.300
O 0.053 0.915 0.840
O 0.388 0.724 0.767
O 0.353 0.795 0.089
O 0.646 0.602 0.160
O 0.216 0.448 0.914
O 0.305 0.857 0.576
O 0.747 0.842 0.708
Sr has 6 to 8 O at 2.43–2.94 Å (uncounted ones from 3.00); Si has 4 O at 1.59–1.69 Å; Cu has 2 O at 1.81–1.93 Å; Se has 3 O at 1.66–1.73 Å.
Volume 15.10 Å³/atom. Energy +2.1 meV/atom.
By those neighbours, the Sr polyhedra share corners and edges with one another and form sheets; the Si polyhedra share corners with one another and form chains; the Cu polyhedra share corners with one another and form isolated groups; no two Se share an anion. All the bonds between cations and anions together form a three-dimensional network.

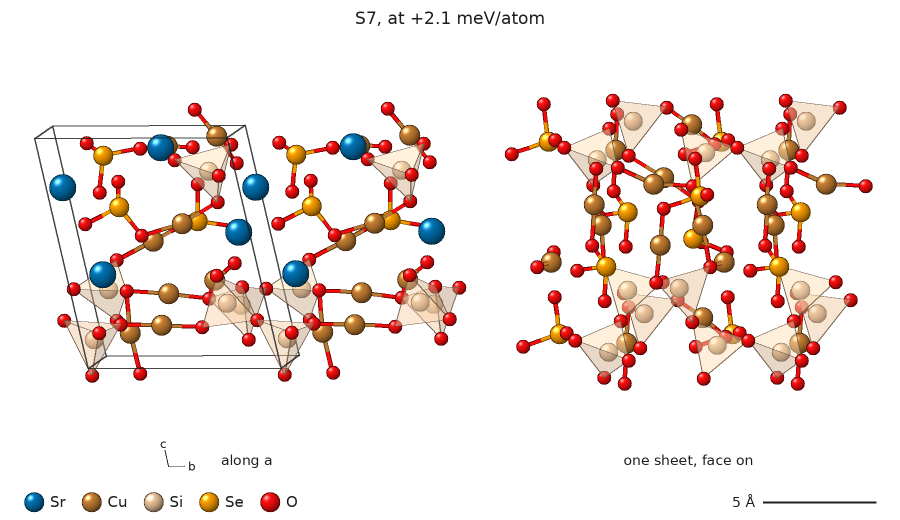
S7, at +2.1 meV/atom, seen along a (left) and as one sheet, face on (right), with its conventional cell outlined. Polyhedra are drawn round Si, and the bonds of Sr are left out.

S8, with 44 atoms in the cell that was calculated:
P1; a 7.220, b 7.891, c 12.023, α 70.9, β 86.5, γ 73.5
Sr 0.542 0.748 0.790
Sr 0.943 0.295 0.386
Sr 0.967 0.711 0.489
Sr 0.018 0.852 0.003
Si 0.068 0.975 0.699
Si 0.284 0.251 0.603
Si 0.389 0.317 0.830
Si 0.018 0.596 0.819
Si 0.456 0.922 0.019
Cu 0.704 0.107 0.565
Cu 0.900 0.330 0.746
Cu 0.718 0.293 0.955
Cu 0.220 0.254 0.097
Cu 0.669 0.723 0.245
Cu 0.297 0.882 0.267
Cu 0.443 0.049 0.419
Cu 0.792 0.522 0.056
Se 0.267 0.481 0.242
Se 0.521 0.623 0.507
Se 0.746 0.135 0.208
O 0.539 0.433 0.831
O 0.480 0.102 0.906
O 0.461 0.239 0.516
O 0.080 0.370 0.540
O 0.338 0.339 0.697
O 0.273 0.034 0.673
O 0.057 0.596 0.287
O 0.267 0.251 0.307
O 0.899 0.585 0.714
O 0.868 0.666 0.910
O 0.191 0.499 0.107
O 0.181 0.400 0.884
O 0.312 0.726 0.427
O 0.693 0.588 0.406
O 0.380 0.795 0.964
O 0.290 0.000 0.104
O 0.570 0.810 0.529
O 0.669 0.829 0.084
O 0.940 0.072 0.787
O 0.146 0.748 0.767
O 0.873 0.122 0.085
O 0.734 0.358 0.202
O 0.965 0.000 0.576
O 0.912 0.016 0.319
Sr has 5 to 8 O at 2.38–3.03 Å (uncounted ones from 2.88); Si has 4 O at 1.58–1.67 Å; Cu has 2 or 3 O at 1.79–2.21 Å; Se has 3 O at 1.68–1.73 Å.
Volume 14.10 Å³/atom. Energy +2.9 meV/atom.
By those neighbours, the Sr polyhedra share corners, edges and faces with one another and form sheets; the Si polyhedra share corners with one another and form chains; the Cu polyhedra share corners with one another and form isolated groups; no two Se share an anion. All the bonds between cations and anions together form a three-dimensional network.

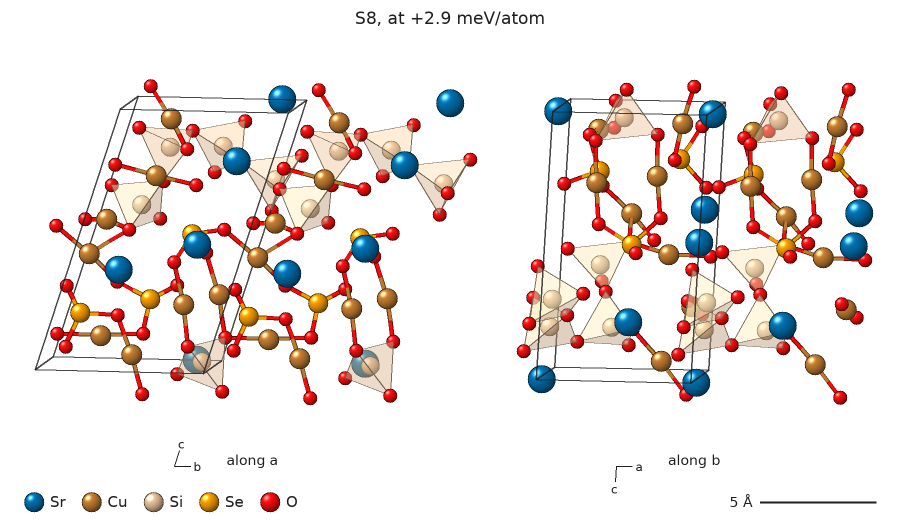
S8, at +2.9 meV/atom, seen along a (left) and along b (right), with its conventional cell outlined. Polyhedra are drawn round Si, and the bonds of Sr are left out.

S9, with 44 atoms in the cell that was calculated:
P1; a 7.848, b 8.056, c 11.732, α 70.2, β 77.7, γ 70.1
Sr 0.440 0.484 0.765
Sr 0.069 0.341 0.388
Sr 0.000 0.853 0.487
Sr 0.019 0.158 0.025
Si 0.951 0.257 0.735
Si 0.709 0.178 0.609
Si 0.625 0.855 0.805
Si 0.990 0.571 0.808
Si 0.526 0.056 0.006
Cu 0.292 0.320 0.592
Cu 0.257 0.899 0.816
Cu 0.440 0.366 0.089
Cu 0.744 0.659 0.083
Cu 0.326 0.031 0.243
Cu 0.684 0.896 0.245
Cu 0.601 0.565 0.425
Cu 0.120 0.617 0.009
Se 0.752 0.298 0.263
Se 0.473 0.921 0.500
Se 0.258 0.675 0.214
O 0.491 0.746 0.800
O 0.531 0.001 0.882
O 0.520 0.333 0.574
O 0.866 0.160 0.501
O 0.684 0.971 0.667
O 0.757 0.246 0.713
O 0.969 0.156 0.261
O 0.770 0.480 0.301
O 0.814 0.719 0.858
O 0.100 0.653 0.683
O 0.752 0.405 0.110
O 0.123 0.466 0.916
O 0.669 0.918 0.402
O 0.299 0.019 0.407
O 0.545 0.262 0.963
O 0.694 0.907 0.082
O 0.477 0.698 0.540
O 0.329 0.046 0.083
O 0.046 0.075 0.836
O 0.897 0.419 0.802
O 0.122 0.772 0.100
O 0.318 0.445 0.225
O 0.062 0.313 0.603
O 0.106 0.670 0.340
Sr has 4 or 7 O at 2.39–2.85 Å (uncounted ones from 2.92); Si has 4 O at 1.58–1.65 Å; Cu has 2 or 3 O at 1.79–2.26 Å; Se has 3 O at 1.68–1.73 Å.
Volume 14.82 Å³/atom. Energy +2.9 meV/atom.
By those neighbours, the Sr polyhedra share corners with one another and form sheets; the Si polyhedra share corners with one another and form chains; the Cu polyhedra share corners with one another and form isolated groups; no two Se share an anion. All the bonds between cations and anions together form a three-dimensional network.

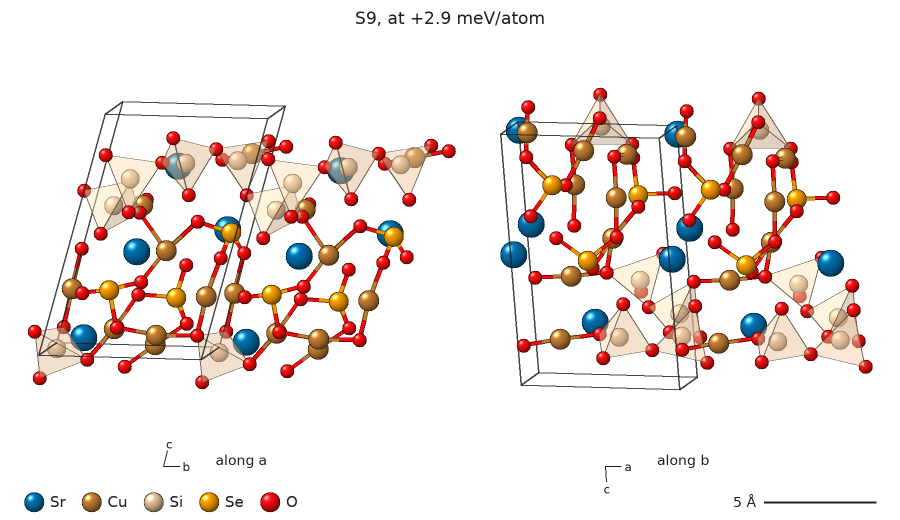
S9, at +2.9 meV/atom, seen along a (left) and along b (right), with its conventional cell outlined. Polyhedra are drawn round Si, and the bonds of Sr are left out.

S10, with 44 atoms in the cell that was calculated:
P1; a 7.822, b 7.840, c 12.203, α 79.5, β 72.3, γ 74.2
Sr 0.390 0.099 0.902
Sr 0.655 0.987 0.587
Sr 0.183 0.048 0.504
Sr 0.852 0.907 0.023
Si 0.648 0.095 0.296
Si 0.838 0.316 0.361
Si 0.149 0.404 0.150
Si 0.383 0.043 0.177
Si 0.972 0.485 0.947
Cu 0.776 0.712 0.332
Cu 0.046 0.931 0.277
Cu 0.559 0.415 0.077
Cu 0.376 0.717 0.114
Cu 0.922 0.715 0.737
Cu 0.146 0.371 0.720
Cu 0.476 0.586 0.473
Cu 0.642 0.595 0.886
Se 0.779 0.197 0.750
Se 0.084 0.587 0.498
Se 0.300 0.804 0.789
O 0.301 0.506 0.147
O 0.012 0.505 0.070
O 0.723 0.502 0.416
O 0.880 0.148 0.451
O 0.031 0.369 0.282
O 0.731 0.271 0.277
O 0.908 0.014 0.683
O 0.578 0.224 0.715
O 0.259 0.970 0.296
O 0.491 0.904 0.082
O 0.711 0.111 0.890
O 0.260 0.207 0.105
O 0.139 0.379 0.566
O 0.890 0.692 0.589
O 0.788 0.410 0.972
O 0.149 0.356 0.873
O 0.231 0.692 0.525
O 0.931 0.690 0.890
O 0.825 0.925 0.250
O 0.540 0.130 0.194
O 0.172 0.914 0.904
O 0.518 0.790 0.803
O 0.524 0.051 0.421
O 0.315 0.967 0.677
Sr has 5 or 7 O at 2.37–2.86 Å; Si has 4 O at 1.58–1.67 Å; Cu has 2 O at 1.82–1.95 Å; Se has 3 O at 1.68–1.74 Å; Cu–Cu contacts of 2.45–2.50 Å.
Volume 15.50 Å³/atom. Energy +3.0 meV/atom.
By those neighbours, the Sr polyhedra share corners and edges with one another and form chains; the Si polyhedra share corners with one another and form chains; the Cu polyhedra share corners with one another and form isolated groups; no two Se share an anion. All the bonds between cations and anions together form a three-dimensional network.

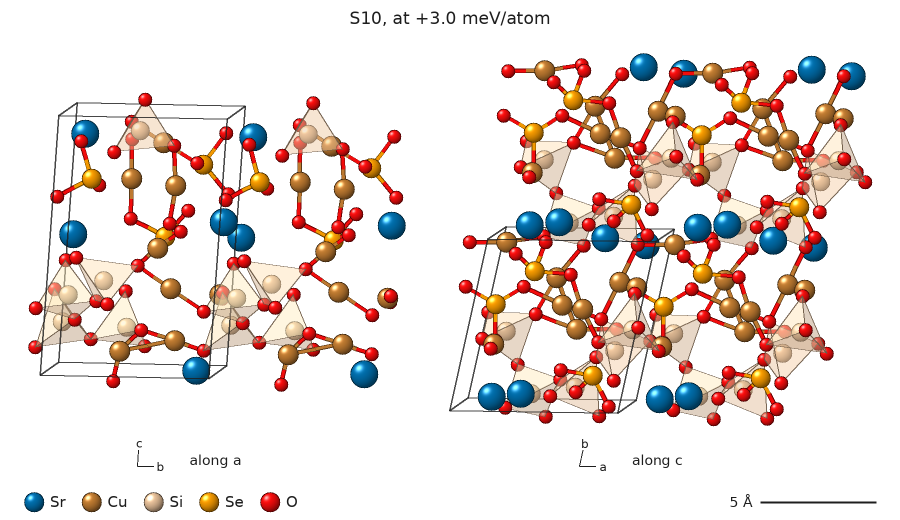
S10, at +3.0 meV/atom, seen along a (left) and along c (right), with its conventional cell outlined. Polyhedra are drawn round Si, and the bonds of Sr are left out.

S11, with 44 atoms in the cell that was calculated:
P1; a 7.222, b 7.814, c 11.954, α 72.6, β 89.9, γ 73.9
Sr 0.561 0.727 0.790
Sr 0.917 0.264 0.395
Sr 0.955 0.690 0.496
Sr 0.002 0.849 0.013
Si 0.069 0.958 0.711
Si 0.279 0.232 0.610
Si 0.421 0.304 0.831
Si 0.042 0.572 0.825
Si 0.474 0.919 0.020
Cu 0.698 0.081 0.576
Cu 0.875 0.315 0.765
Cu 0.536 0.534 0.092
Cu 0.238 0.257 0.095
Cu 0.674 0.702 0.249
Cu 0.300 0.875 0.257
Cu 0.420 0.027 0.423
Cu 0.868 0.387 0.014
Se 0.241 0.456 0.272
Se 0.503 0.605 0.503
Se 0.717 0.114 0.204
O 0.575 0.412 0.831
O 0.495 0.081 0.901
O 0.451 0.206 0.525
O 0.076 0.351 0.540
O 0.343 0.332 0.698
O 0.270 0.019 0.687
O 0.017 0.571 0.293
O 0.232 0.227 0.311
O 0.912 0.565 0.718
O 0.897 0.622 0.922
O 0.215 0.496 0.124
O 0.220 0.385 0.889
O 0.294 0.719 0.415
O 0.674 0.563 0.408
O 0.418 0.762 0.975
O 0.296 0.001 0.094
O 0.559 0.786 0.533
O 0.683 0.842 0.096
O 0.941 0.050 0.799
O 0.157 0.732 0.779
O 0.869 0.137 0.095
O 0.670 0.332 0.222
O 0.960 0.980 0.587
O 0.870 0.992 0.326
Sr has 5 to 8 O at 2.34–2.99 Å (uncounted ones from 2.91); Si has 4 O at 1.58–1.66 Å; Cu has 2 or 3 O at 1.79–2.16 Å; Se has 3 O at 1.68–1.73 Å.
Volume 13.99 Å³/atom. Energy +3.2 meV/atom.
By those neighbours, the Sr polyhedra share corners, edges and faces with one another and form sheets; the Si polyhedra share corners with one another and form chains; the Cu polyhedra share corners with one another and form isolated groups; no two Se share an anion. All the bonds between cations and anions together form a three-dimensional network.

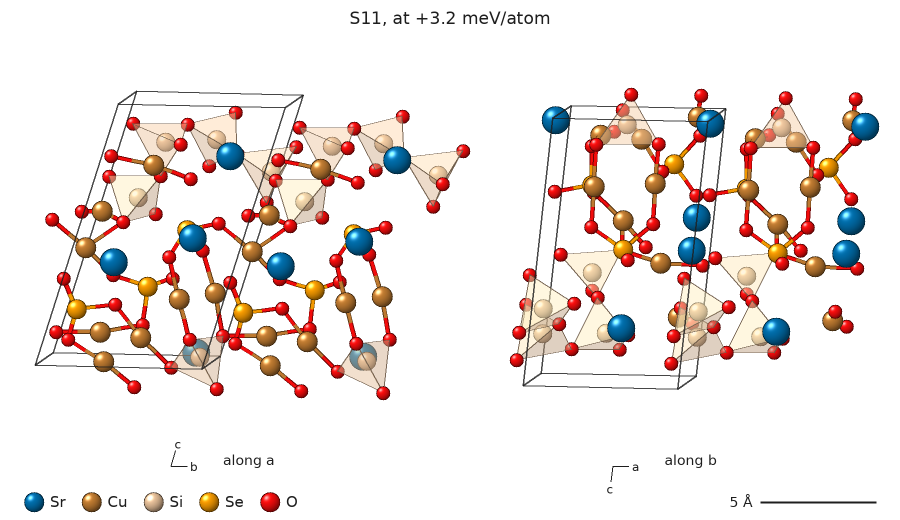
S11, at +3.2 meV/atom, seen along a (left) and along b (right), with its conventional cell outlined. Polyhedra are drawn round Si, and the bonds of Sr are left out.

S12, with 44 atoms in the cell that was calculated:
P1; a 7.098, b 7.782, c 11.950, α 107.3, β 90.0, γ 105.2
Sr 0.436 0.729 0.216
Sr 0.106 0.253 0.597
Sr 0.046 0.694 0.510
Sr 0.995 0.843 0.987
Si 0.919 0.949 0.309
Si 0.703 0.233 0.393
Si 0.577 0.304 0.168
Si 0.954 0.572 0.178
Si 0.530 0.918 0.983
Cu 0.297 0.123 0.347
Cu 0.126 0.315 0.249
Cu 0.473 0.535 0.912
Cu 0.769 0.253 0.904
Cu 0.327 0.698 0.752
Cu 0.704 0.881 0.748
Cu 0.577 0.038 0.571
Cu 0.140 0.392 0.992
Se 0.770 0.453 0.724
Se 0.506 0.616 0.499
Se 0.294 0.118 0.805
O 0.413 0.408 0.168
O 0.504 0.081 0.100
O 0.503 0.195 0.460
O 0.899 0.350 0.473
O 0.662 0.338 0.301
O 0.722 0.023 0.315
O 0.997 0.571 0.709
O 0.778 0.224 0.683
O 0.082 0.560 0.285
O 0.103 0.627 0.083
O 0.790 0.491 0.874
O 0.777 0.387 0.109
O 0.710 0.732 0.591
O 0.329 0.568 0.590
O 0.591 0.763 0.030
O 0.712 0.000 0.912
O 0.441 0.793 0.465
O 0.320 0.838 0.907
O 0.081 0.053 0.234
O 0.834 0.732 0.226
O 0.138 0.140 0.914
O 0.333 0.334 0.784
O 0.011 0.961 0.433
O 0.143 0.992 0.684
Sr has 6 to 8 O at 2.36–2.89 Å (uncounted ones from 2.87); Si has 4 O at 1.58–1.67 Å; Cu has 2 or 3 O at 1.85–2.29 Å (uncounted ones from 2.28); Se has 3 O at 1.68–1.72 Å.
Volume 13.77 Å³/atom. Energy +3.5 meV/atom.
By those neighbours, the Sr polyhedra share corners, edges and faces with one another and form sheets; the Si polyhedra share corners with one another and form chains; the Cu polyhedra share corners with one another and form isolated groups; no two Se share an anion. All the bonds between cations and anions together form a three-dimensional network.

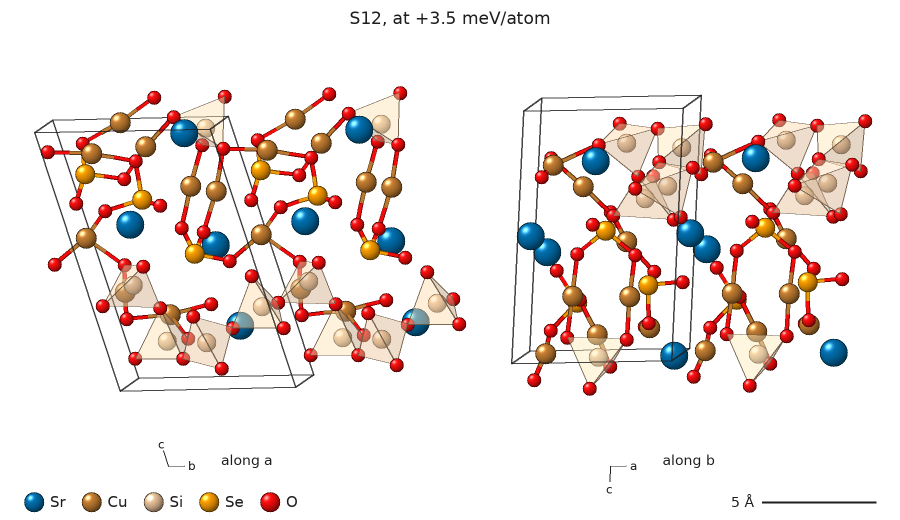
S12, at +3.5 meV/atom, seen along a (left) and along b (right), with its conventional cell outlined. Polyhedra are drawn round Si, and the bonds of Sr are left out.

S13, with 44 atoms in the cell that was calculated:
P1; a 7.272, b 7.858, c 11.955, α 71.6, β 81.4, γ 76.9
Sr 0.450 0.477 0.756
Sr 0.080 0.312 0.374
Sr 0.047 0.769 0.501
Sr 0.022 0.121 0.006
Si 0.948 0.319 0.695
Si 0.734 0.128 0.596
Si 0.629 0.829 0.832
Si 0.995 0.586 0.815
Si 0.550 0.070 0.005
Cu 0.318 0.307 0.560
Cu 0.121 0.926 0.746
Cu 0.613 0.444 0.996
Cu 0.883 0.684 0.088
Cu 0.349 0.031 0.239
Cu 0.712 0.896 0.251
Cu 0.574 0.535 0.426
Cu 0.207 0.444 0.044
Se 0.716 0.341 0.230
Se 0.488 0.883 0.499
Se 0.264 0.671 0.195
O 0.499 0.689 0.841
O 0.540 0.966 0.909
O 0.558 0.221 0.516
O 0.927 0.077 0.522
O 0.680 0.945 0.696
O 0.751 0.279 0.664
O 0.935 0.222 0.208
O 0.763 0.454 0.320
O 0.125 0.705 0.712
O 0.130 0.427 0.905
O 0.696 0.529 0.107
O 0.838 0.717 0.880
O 0.698 0.859 0.416
O 0.322 0.002 0.401
O 0.595 0.267 0.927
O 0.725 0.964 0.087
O 0.436 0.670 0.529
O 0.343 0.082 0.079
O 0.065 0.145 0.785
O 0.875 0.489 0.753
O 0.099 0.786 0.098
O 0.281 0.453 0.187
O 0.067 0.407 0.571
O 0.139 0.647 0.328
Sr has 6 or 7 O at 2.32–2.88 Å; Si has 4 O at 1.58–1.67 Å; Cu has 2 or 3 O at 1.78–2.24 Å (uncounted ones from 2.31); Se has 3 O at 1.68–1.72 Å.
Volume 14.29 Å³/atom. Energy +3.7 meV/atom.
By those neighbours, the Sr polyhedra share corners and edges with one another and form sheets; the Si polyhedra share corners with one another and form chains; the Cu polyhedra share corners with one another and form isolated groups; no two Se share an anion. All the bonds between cations and anions together form a three-dimensional network.

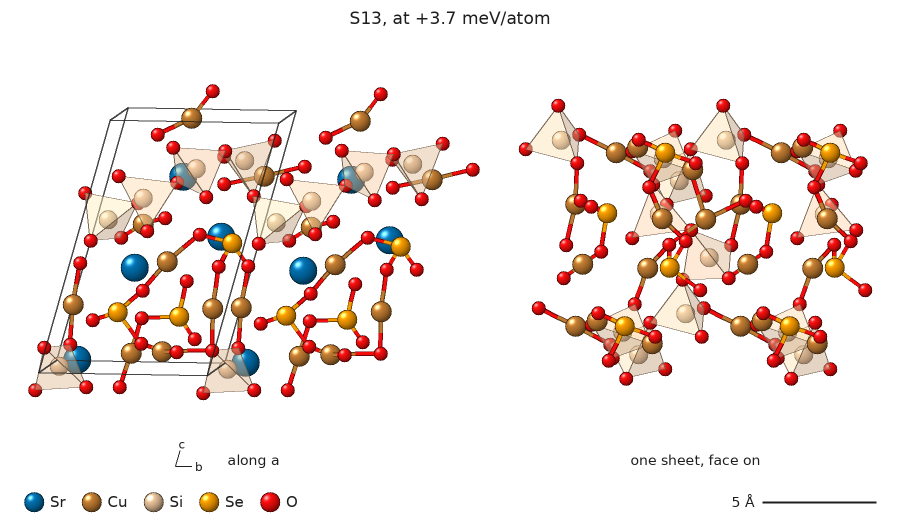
S13, at +3.7 meV/atom, seen along a (left) and as one sheet, face on (right), with its conventional cell outlined. Polyhedra are drawn round Si, and the bonds of Sr are left out.

S14, with 44 atoms in the cell that was calculated:
P1; a 7.644, b 7.825, c 12.205, α 106.0, β 92.6, γ 105.0
Sr 0.883 0.299 0.918
Sr 0.009 0.267 0.587
Sr 0.921 0.686 0.499
Sr 0.078 0.881 0.029
Si 0.897 0.953 0.288
Si 0.645 0.185 0.365
Si 0.566 0.292 0.148
Si 0.938 0.564 0.192
Si 0.534 0.932 0.956
Cu 0.237 0.030 0.420
Cu 0.062 0.314 0.271
Cu 0.576 0.639 0.061
Cu 0.265 0.505 0.113
Cu 0.270 0.750 0.734
Cu 0.621 0.885 0.717
Cu 0.569 0.195 0.589
Cu 0.294 0.542 0.868
Se 0.785 0.556 0.759
Se 0.387 0.599 0.502
Se 0.164 0.082 0.780
O 0.474 0.441 0.123
O 0.474 0.087 0.060
O 0.485 0.097 0.433
O 0.812 0.335 0.451
O 0.560 0.280 0.278
O 0.709 0.011 0.286
O 0.958 0.590 0.680
O 0.725 0.315 0.726
O 0.031 0.551 0.308
O 0.069 0.590 0.094
O 0.896 0.599 0.889
O 0.779 0.367 0.124
O 0.325 0.424 0.558
O 0.261 0.737 0.573
O 0.665 0.834 0.005
O 0.624 0.035 0.866
O 0.605 0.719 0.569
O 0.328 0.795 0.898
O 0.044 0.063 0.222
O 0.840 0.730 0.216
O 0.055 0.055 0.893
O 0.154 0.306 0.793
O 0.983 0.976 0.418
O 0.003 0.987 0.666
Sr has 5 or 7 O at 2.37–2.86 Å; Si has 4 O at 1.59–1.67 Å; Cu has 2 O at 1.80–1.94 Å; Se has 3 O at 1.67–1.74 Å.
Volume 15.28 Å³/atom. Energy +3.8 meV/atom.
By those neighbours, the Sr polyhedra share corners and edges with one another and form chains; the Si polyhedra share corners with one another and form chains; the Cu polyhedra share corners with one another and form isolated groups; no two Se share an anion. All the bonds between cations and anions together form a three-dimensional network.

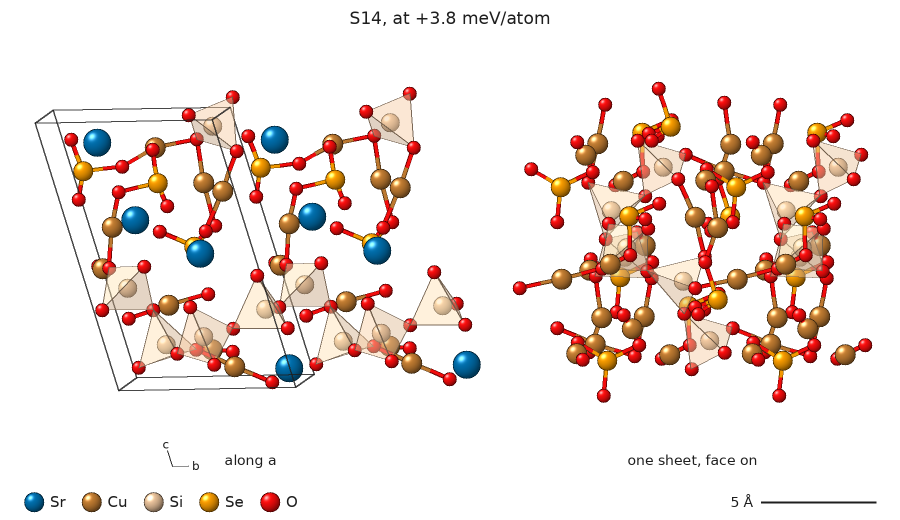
S14, at +3.8 meV/atom, seen along a (left) and as one sheet, face on (right), with its conventional cell outlined. Polyhedra are drawn round Si, and the bonds of Sr are left out.

S15, with 44 atoms in the cell that was calculated:
P1; a 7.405, b 8.256, c 11.999, α 73.9, β 89.8, γ 70.9
Sr 0.102 0.298 0.096
Sr 0.953 0.244 0.431
Sr 0.594 0.675 0.821
Sr 0.044 0.813 0.056
Si 0.120 0.942 0.751
Si 0.335 0.179 0.641
Si 0.442 0.275 0.856
Si 0.070 0.590 0.845
Si 0.503 0.907 0.050
Cu 0.743 0.046 0.606
Cu 0.000 0.478 0.644
Cu 0.826 0.214 0.850
Cu 0.993 0.761 0.356
Cu 0.691 0.687 0.278
Cu 0.324 0.865 0.270
Cu 0.527 0.894 0.539
Cu 0.603 0.535 0.115
Se 0.275 0.413 0.304
Se 0.487 0.559 0.507
Se 0.750 0.131 0.214
O 0.592 0.374 0.866
O 0.511 0.072 0.939
O 0.490 0.124 0.549
O 0.136 0.312 0.571
O 0.420 0.269 0.723
O 0.321 0.987 0.725
O 0.048 0.539 0.324
O 0.229 0.224 0.309
O 0.916 0.616 0.742
O 0.959 0.615 0.957
O 0.273 0.497 0.158
O 0.232 0.384 0.890
O 0.311 0.740 0.422
O 0.667 0.523 0.418
O 0.477 0.750 0.001
O 0.314 0.987 0.115
O 0.567 0.651 0.596
O 0.704 0.838 0.133
O 0.028 0.015 0.856
O 0.200 0.721 0.803
O 0.909 0.091 0.118
O 0.772 0.330 0.222
O 0.994 0.011 0.629
O 0.879 0.006 0.346
Sr has 5 to 7 O at 2.40–2.84 Å; Si has 4 O at 1.59–1.67 Å; Cu has 2 O at 1.80–1.89 Å; Se has 3 O at 1.66–1.73 Å.
Volume 15.07 Å³/atom. Energy +3.9 meV/atom.
By those neighbours, the Sr polyhedra share corners and edges with one another and form isolated groups and chains; the Si polyhedra share corners with one another and form chains; the Cu polyhedra share corners with one another and form isolated groups; no two Se share an anion. All the bonds between cations and anions together form a three-dimensional network.

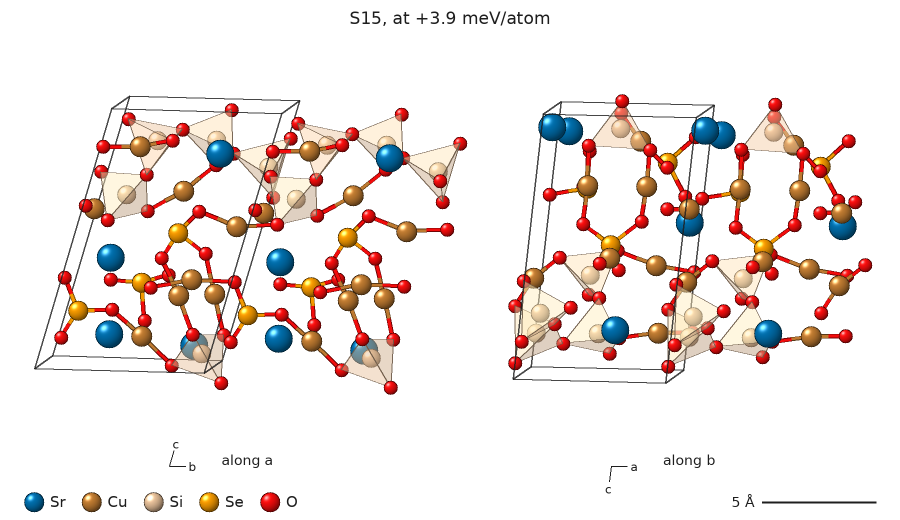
S15, at +3.9 meV/atom, seen along a (left) and along b (right), with its conventional cell outlined. Polyhedra are drawn round Si, and the bonds of Sr are left out.

S16, with 44 atoms in the cell that was calculated:
P1; a 7.138, b 7.874, c 12.014, α 71.0, β 83.2, γ 74.4
Sr 0.455 0.460 0.787
Sr 0.079 0.321 0.396
Sr 0.031 0.794 0.489
Sr 0.971 0.146 0.022
Si 0.922 0.349 0.681
Si 0.704 0.143 0.602
Si 0.613 0.846 0.832
Si 0.979 0.580 0.822
Si 0.542 0.061 0.018
Cu 0.301 0.200 0.645
Cu 0.103 0.930 0.734
Cu 0.274 0.756 0.951
Cu 0.767 0.655 0.103
Cu 0.327 0.031 0.247
Cu 0.699 0.854 0.266
Cu 0.557 0.517 0.429
Cu 0.214 0.422 0.056
Se 0.731 0.276 0.252
Se 0.479 0.862 0.509
Se 0.261 0.663 0.202
O 0.456 0.736 0.829
O 0.520 0.988 0.906
O 0.501 0.237 0.534
O 0.900 0.098 0.529
O 0.676 0.950 0.700
O 0.723 0.284 0.677
O 0.949 0.122 0.274
O 0.744 0.431 0.321
O 0.099 0.700 0.717
O 0.129 0.418 0.913
O 0.779 0.406 0.113
O 0.817 0.707 0.889
O 0.685 0.847 0.425
O 0.303 0.996 0.410
O 0.618 0.244 0.961
O 0.713 0.904 0.102
O 0.428 0.653 0.535
O 0.330 0.084 0.086
O 0.088 0.165 0.750
O 0.851 0.481 0.768
O 0.123 0.795 0.082
O 0.271 0.444 0.200
O 0.001 0.460 0.558
O 0.100 0.671 0.315
Sr has 6 to 8 O at 2.39–2.98 Å (uncounted ones from 2.92); Si has 4 O at 1.58–1.67 Å; Cu has 2 O at 1.84–1.92 Å; Se has 3 O at 1.67–1.72 Å.
Volume 13.97 Å³/atom. Energy +4.1 meV/atom.
By those neighbours, the Sr polyhedra share corners, edges and faces with one another and form a three-dimensional network; the Si polyhedra share corners with one another and form chains; the Cu polyhedra share corners with one another and form isolated groups; no two Se share an anion. All the bonds between cations and anions together form a three-dimensional network.

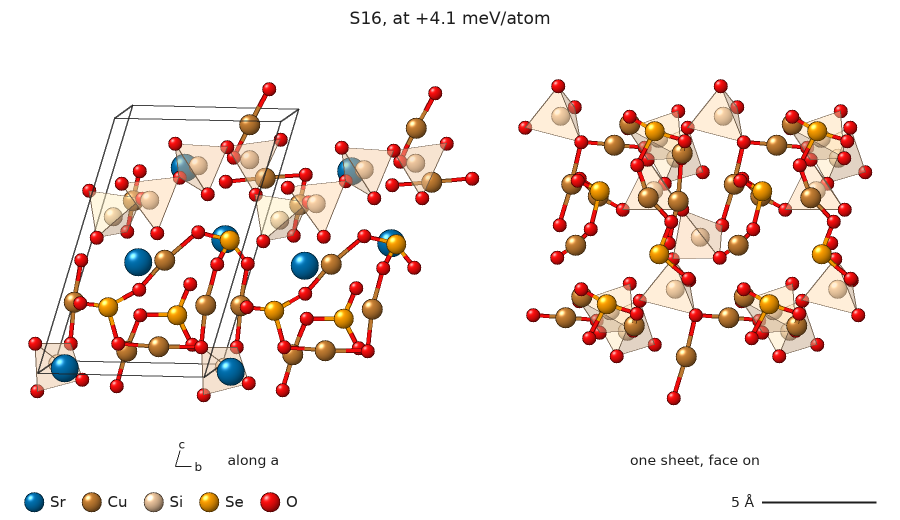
S16, at +4.1 meV/atom, seen along a (left) and as one sheet, face on (right), with its conventional cell outlined. Polyhedra are drawn round Si, and the bonds of Sr are left out.

S17, with 44 atoms in the cell that was calculated:
P1; a 7.524, b 7.878, c 12.140, α 107.7, β 92.2, γ 104.1
Sr 0.875 0.276 0.896
Sr 0.035 0.249 0.576
Sr 0.980 0.674 0.493
Sr 0.012 0.839 0.998
Si 0.898 0.939 0.280
Si 0.666 0.196 0.367
Si 0.567 0.288 0.142
Si 0.936 0.548 0.172
Si 0.524 0.920 0.954
Cu 0.262 0.046 0.409
Cu 0.056 0.292 0.250
Cu 0.574 0.642 0.073
Cu 0.258 0.492 0.098
Cu 0.301 0.670 0.731
Cu 0.641 0.857 0.712
Cu 0.550 0.050 0.581
Cu 0.328 0.528 0.897
Se 0.750 0.478 0.715
Se 0.430 0.616 0.482
Se 0.197 0.079 0.780
O 0.473 0.447 0.134
O 0.464 0.088 0.051
O 0.506 0.166 0.448
O 0.857 0.332 0.438
O 0.589 0.281 0.272
O 0.705 0.996 0.296
O 0.956 0.563 0.676
O 0.751 0.246 0.686
O 0.044 0.537 0.284
O 0.056 0.570 0.066
O 0.803 0.545 0.860
O 0.774 0.354 0.104
O 0.644 0.697 0.559
O 0.286 0.532 0.572
O 0.657 0.832 0.013
O 0.628 0.004 0.860
O 0.368 0.813 0.501
O 0.321 0.776 0.895
O 0.029 0.040 0.204
O 0.835 0.715 0.204
O 0.059 0.044 0.881
O 0.184 0.300 0.790
O 0.006 0.958 0.404
O 0.059 0.975 0.653
Sr has 6 or 7 O at 2.38–2.84 Å; Si has 4 O at 1.59–1.66 Å; Cu has 2 or 3 O at 1.81–2.14 Å; Se has 3 O at 1.67–1.75 Å; Cu–Cu contacts of 2.46 Å.
Volume 15.00 Å³/atom. Energy +4.1 meV/atom.
By those neighbours, the Sr polyhedra share corners and edges with one another and form chains; the Si polyhedra share corners with one another and form chains; the Cu polyhedra share corners with one another and form isolated groups; no two Se share an anion. All the bonds between cations and anions together form a three-dimensional network.

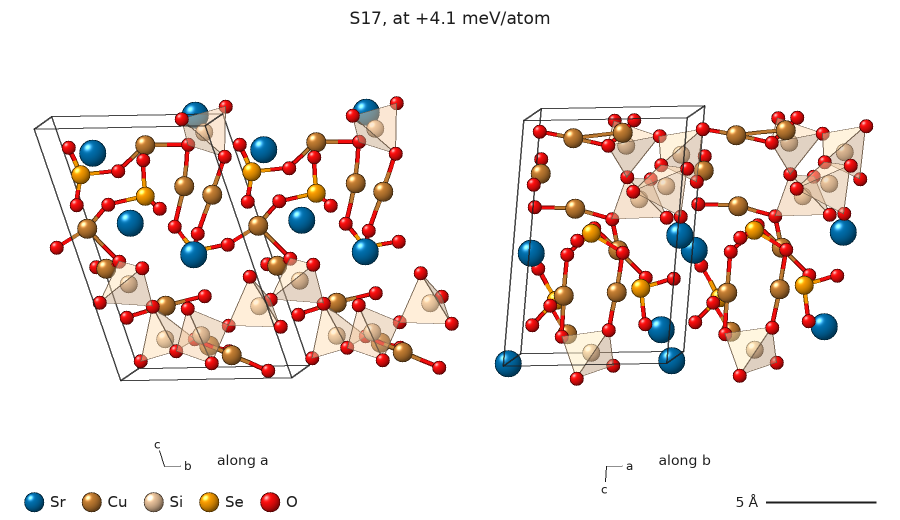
S17, at +4.1 meV/atom, seen along a (left) and along b (right), with its conventional cell outlined. Polyhedra are drawn round Si, and the bonds of Sr are left out.

S18, with 44 atoms in the cell that was calculated:
P1; a 7.673, b 7.877, c 12.218, α 108.4, β 90.8, γ 107.2
Sr 0.896 0.293 0.892
Sr 0.026 0.253 0.570
Sr 0.972 0.685 0.487
Sr 0.068 0.865 0.999
Si 0.912 0.953 0.270
Si 0.675 0.189 0.358
Si 0.575 0.287 0.140
Si 0.947 0.561 0.164
Si 0.507 0.916 0.935
Cu 0.266 0.046 0.402
Cu 0.061 0.321 0.249
Cu 0.577 0.636 0.075
Cu 0.265 0.484 0.101
Cu 0.294 0.668 0.716
Cu 0.647 0.868 0.706
Cu 0.547 0.063 0.583
Cu 0.401 0.533 0.879
Se 0.770 0.503 0.722
Se 0.429 0.622 0.477
Se 0.202 0.097 0.772
O 0.474 0.438 0.141
O 0.299 0.806 0.870
O 0.514 0.142 0.436
O 0.864 0.333 0.431
O 0.603 0.278 0.268
O 0.716 0.993 0.282
O 0.964 0.578 0.665
O 0.752 0.265 0.689
O 0.035 0.561 0.282
O 0.083 0.576 0.065
O 0.848 0.574 0.864
O 0.777 0.363 0.097
O 0.645 0.716 0.550
O 0.355 0.812 0.512
O 0.472 0.077 0.050
O 0.645 0.014 0.859
O 0.304 0.511 0.564
O 0.586 0.768 0.971
O 0.046 0.070 0.200
O 0.856 0.730 0.183
O 0.077 0.072 0.881
O 0.207 0.326 0.785
O 0.010 0.970 0.394
O 0.046 0.992 0.653
Sr has 5 or 7 O at 2.37–2.79 Å; Si has 4 O at 1.59–1.66 Å; Cu has 2 or 3 O at 1.82–2.11 Å; Se has 3 O at 1.68–1.75 Å; Cu–Cu contacts of 2.41–2.50 Å.
Volume 15.10 Å³/atom. Energy +4.1 meV/atom.
By those neighbours, the Sr polyhedra share corners and edges with one another and form chains; the Si polyhedra share corners with one another and form chains; the Cu polyhedra share corners with one another and form isolated groups; no two Se share an anion. All the bonds between cations and anions together form a three-dimensional network.

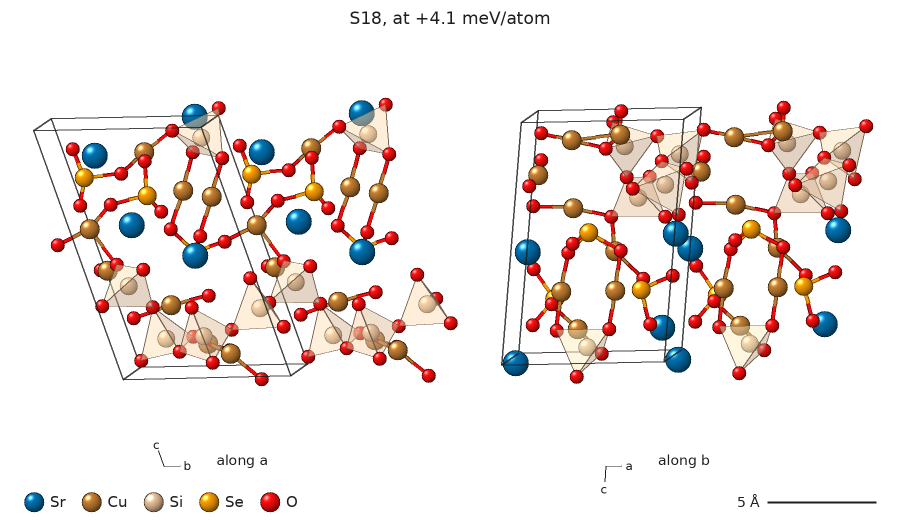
S18, at +4.1 meV/atom, seen along a (left) and along b (right), with its conventional cell outlined. Polyhedra are drawn round Si, and the bonds of Sr are left out.

S19, with 44 atoms in the cell that was calculated:
P1; a 7.596, b 7.842, c 11.804, α 73.0, β 81.1, γ 78.6
Sr 0.849 0.624 0.125
Sr 0.012 0.336 0.414
Sr 0.926 0.787 0.527
Sr 0.994 0.168 0.030
Si 0.895 0.342 0.716
Si 0.668 0.139 0.634
Si 0.569 0.836 0.857
Si 0.927 0.619 0.844
Si 0.522 0.045 0.041
Cu 0.271 0.211 0.694
Cu 0.055 0.959 0.761
Cu 0.569 0.424 0.920
Cu 0.254 0.592 0.920
Cu 0.302 0.081 0.262
Cu 0.606 0.856 0.297
Cu 0.399 0.490 0.535
Cu 0.368 0.381 0.120
Se 0.682 0.293 0.282
Se 0.379 0.888 0.524
Se 0.171 0.718 0.227
O 0.466 0.675 0.862
O 0.468 0.972 0.934
O 0.475 0.244 0.586
O 0.829 0.104 0.536
O 0.620 0.942 0.719
O 0.721 0.250 0.718
O 0.270 0.068 0.425
O 0.713 0.460 0.337
O 0.029 0.746 0.732
O 0.039 0.499 0.954
O 0.904 0.225 0.236
O 0.764 0.740 0.910
O 0.592 0.850 0.458
O 0.614 0.421 0.148
O 0.665 0.182 0.988
O 0.611 0.871 0.139
O 0.283 0.728 0.496
O 0.325 0.137 0.096
O 0.051 0.184 0.788
O 0.833 0.482 0.800
O 0.069 0.841 0.105
O 0.168 0.505 0.214
O 0.968 0.449 0.587
O 0.997 0.712 0.335
Sr has 6 or 7 O at 2.40–2.81 Å; Si has 4 O at 1.58–1.66 Å; Cu has 2 or 3 O at 1.82–2.11 Å; Se has 3 O at 1.69–1.72 Å; Cu–Cu contacts of 2.49 Å.
Volume 14.90 Å³/atom. Energy +4.3 meV/atom.
By those neighbours, the Sr polyhedra share corners and edges with one another and form chains; the Si polyhedra share corners with one another and form chains; the Cu polyhedra share corners with one another and form isolated groups; no two Se share an anion. All the bonds between cations and anions together form a three-dimensional network.

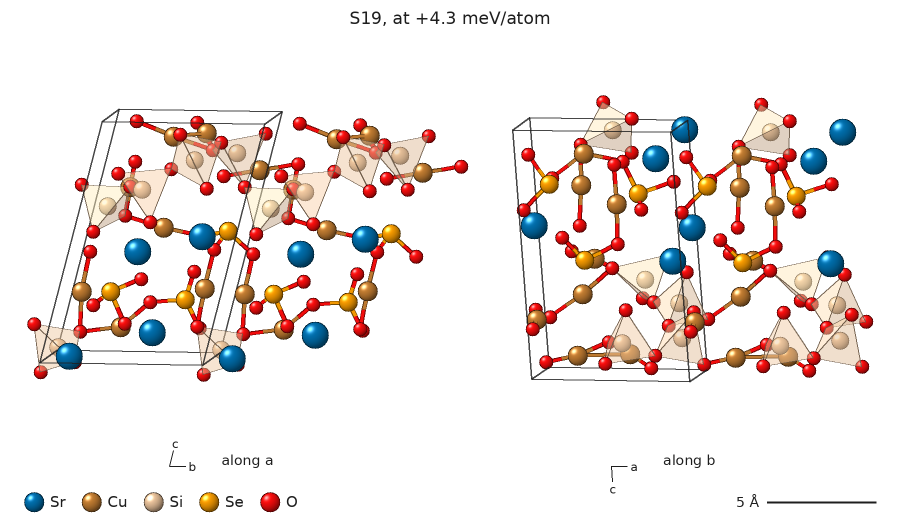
S19, at +4.3 meV/atom, seen along a (left) and along b (right), with its conventional cell outlined. Polyhedra are drawn round Si, and the bonds of Sr are left out.

S20, with 44 atoms in the cell that was calculated:
P1; a 7.702, b 8.536, c 10.253, α 102.6, β 93.7, γ 94.3
Sr 0.534 0.056 0.790
Sr 0.009 0.961 0.594
Sr 0.522 0.598 0.946
Sr 0.605 0.154 0.384
Si 0.865 0.846 0.856
Si 0.828 0.053 0.128
Si 0.327 0.801 0.244
Si 0.148 0.116 0.305
Si 0.698 0.773 0.280
Cu 0.262 0.405 0.706
Cu 0.717 0.639 0.607
Cu 0.024 0.572 0.940
Cu 0.060 0.397 0.485
Cu 0.015 0.655 0.329
Cu 0.291 0.431 0.276
Cu 0.216 0.867 0.970
Cu 0.704 0.411 0.177
Se 0.328 0.676 0.577
Se 0.775 0.342 0.688
Se 0.171 0.245 0.920
O 0.617 0.351 0.795
O 0.776 0.987 0.967
O 0.179 0.208 0.746
O 0.827 0.762 0.405
O 0.833 0.681 0.906
O 0.039 0.088 0.157
O 0.768 0.920 0.212
O 0.106 0.621 0.549
O 0.364 0.193 0.968
O 0.742 0.141 0.618
O 0.685 0.411 0.555
O 0.024 0.173 0.425
O 0.210 0.941 0.320
O 0.233 0.631 0.258
O 0.515 0.842 0.337
O 0.728 0.205 0.186
O 0.324 0.233 0.312
O 0.061 0.910 0.839
O 0.367 0.618 0.725
O 0.366 0.812 0.095
O 0.651 0.611 0.168
O 0.214 0.452 0.955
O 0.324 0.876 0.624
O 0.748 0.847 0.718
Sr has 6 or 8 O at 2.40–2.99 Å; Si has 4 O at 1.59–1.69 Å; Cu has 2 O at 1.80–1.90 Å; Se has 3 O at 1.65–1.75 Å.
Volume 14.86 Å³/atom. Energy +4.4 meV/atom.
By those neighbours, the Sr polyhedra share corners and edges with one another and form chains; the Si polyhedra share corners with one another and form chains; the Cu polyhedra share corners with one another and form isolated groups; no two Se share an anion. All the bonds between cations and anions together form a three-dimensional network.

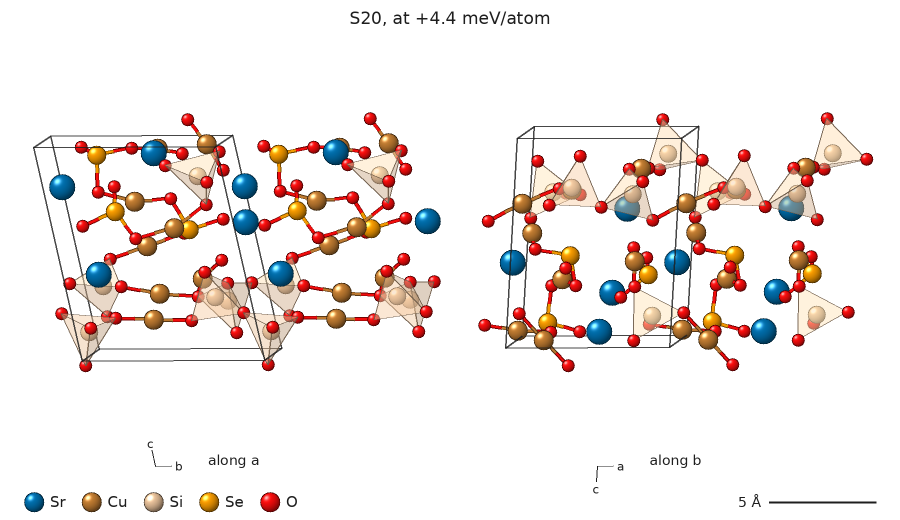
S20, at +4.4 meV/atom, seen along a (left) and along b (right), with its conventional cell outlined. Polyhedra are drawn round Si, and the bonds of Sr are left out.

The lowest state's formation energy from the elements is -2.033 eV per atom. It lies at +87.7 meV/atom against the lowest mixture of the competing phases that were tried. At 0 K in this potential, Sr4Cu8Si5Se3O24 is unstable against decomposition into Cu3Se2, SiO2, SrSeO3, SrCuSi4O10 and Cu2O. In this potential, at 100, 200 and 300 K Sr4Cu8Si5Se3O24 is unstable, and would split into Cu2O, Cu3Se2, SiO2, SrCuSi4O10 and SrSeO3; at 450, 600, 750 and 900 K it is unstable, and would split into Cu2O, Cu9Se5, SiO2, SrCuSi4O10 and SrSeO3.
